# Raman spectra of a single crystal: K2Na5Li19Cu4Ag2Cl32, polymorph F2

The nominal charges in K2Na5Li19Cu4Ag2Cl32 are K +1, Na +1, Li +1, Cu +1, Ag +1 and Cl -1.

## Ordering F2-210 (P1)

It stands for 75% of the polymorph at 300 K. Its modes are its own, so what follows isn't averaged with other orderings.

The modes are from r²SCAN+rVV10, and the response to a field from r²SCAN, in our DFT code.

A single crystal shows a mode's Raman tensor entry by entry. With the laser polarised along i and the analyser along j, a line's area goes as the square of the entry ij, summed over a degenerate mode's partners, times (ν₀ − ν)⁴ (n + 1)/ν, as in a powder. The tensors are those calculated for the Raman spectrum, in the Cartesian axes of the relaxed cell, and are printed in its log.

The largest area is that of the mode at 313 cm⁻¹ (A) in the geometry yy, where the squared entry is 1.2513 Å⁴/amu. With that as 100, at 532 nm and 300 K, the areas are:

| cm⁻¹ | Symmetry | xx | yy | zz | yz | xz | xy |
| --- | --- | --- | --- | --- | --- | --- | --- |
| 34.0 | A | 0.4 | 79.7 | 25.7 | 7.9 | 9.5 | 0.2 |
| 37.2 | A | 45.7 | 1.9 | 9.4 | 16.3 | 41.9 | 4.0 |
| 39.1 | A | 6.5 | 2.8 | 4.4 | 76.5 | 20.0 | 0.0 |
| 42.0 | A | 23.8 | 0.4 | 9.0 | 1.5 | 15.5 | 1.7 |
| 43.8 | A | 32.4 | 11.2 | 3.4 | 26.0 | 3.6 | 15.8 |
| 45.2 | A | 73.9 | 37.0 | 0.2 | 0.2 | 22.6 | 2.7 |
| 46.1 | A | 40.3 | 6.4 | 29.8 | 11.9 | 8.4 | 0.1 |
| 48.1 | A | 70.9 | 0.3 | 3.2 | 5.4 | 28.6 | 22.6 |
| 49.9 | A | 11.5 | 15.8 | 13.8 | 3.1 | 37.0 | 0.3 |
| 52.8 | A | 75.3 | 3.6 | 3.6 | 2.5 | 1.3 | 0.1 |
| 55.8 | A | 0.0 | 21.6 | 9.8 | 0.1 | 0.0 | 0.0 |
| 56.2 | A | 0.1 | 0.5 | 17.2 | 1.5 | 1.5 | 4.2 |
| 59.5 | A | 0.0 | 1.4 | 1.7 | 11.3 | 1.0 | 4.0 |
| 60.5 | A | 2.0 | 12.9 | 15.1 | 15.3 | 0.0 | 5.1 |
| 61.4 | A | 13.6 | 1.3 | 1.7 | 0.0 | 27.0 | 0.1 |
| 63.8 | A | 1.4 | 3.6 | 0.5 | 10.2 | 5.9 | 0.8 |
| 64.9 | A | 0.1 | 3.5 | 9.7 | 2.5 | 40.4 | 1.5 |
| 67.8 | A | 6.1 | 87.7 | 6.9 | 5.3 | 19.5 | 0.4 |
| 68.8 | A | 19.4 | 19.9 | 0.3 | 0.7 | 7.9 | 0.2 |
| 71.1 | A | 2.2 | 30.7 | 1.1 | 0.3 | 1.8 | 0.7 |
| 73.9 | A | 0.2 | 1.9 | 5.9 | 0.0 | 0.2 | 0.7 |
| 74.3 | A | 7.3 | 0.9 | 1.4 | 0.3 | 0.2 | 2.1 |
| 78.2 | A | 10.8 | 33.2 | 0.1 | 9.7 | 12.8 | 1.2 |
| 80.0 | A | 0.0 | 59.7 | 6.6 | 8.2 | 2.0 | 3.0 |
| 81.5 | A | 10.1 | 45.2 | 22.5 | 1.1 | 12.9 | 14.9 |
| 83.0 | A | 7.6 | 3.6 | 0.6 | 9.8 | 5.0 | 3.6 |
| 84.4 | A | 2.2 | 35.9 | 5.6 | 0.0 | 29.8 | 4.3 |
| 85.6 | A | 16.5 | 0.1 | 16.5 | 0.5 | 52.5 | 0.8 |
| 87.8 | A | 1.6 | 5.6 | 0.5 | 6.0 | 2.3 | 0.7 |
| 89.0 | A | 1.0 | 60.8 | 6.3 | 1.2 | 5.3 | 0.2 |
| 91.8 | A | 22.4 | 7.5 | 3.9 | 0.4 | 0.0 | 9.3 |
| 92.6 | A | 0.5 | 22.4 | 0.0 | 4.7 | 4.0 | 0.1 |
| 93.6 | A | 0.3 | 0.4 | 7.3 | 12.8 | 1.6 | 0.0 |
| 95.2 | A | 10.2 | 0.0 | 2.0 | 1.6 | 70.6 | 2.1 |
| 96.0 | A | 1.0 | 0.3 | 0.4 | 1.9 | 0.0 | 0.1 |
| 97.3 | A | 19.7 | 64.6 | 4.1 | 1.3 | 12.2 | 1.9 |
| 98.9 | A | 3.5 | 5.9 | 4.4 | 2.3 | 1.7 | 1.2 |
| 100.3 | A | 7.6 | 6.9 | 0.0 | 2.7 | 0.4 | 0.2 |
| 101.3 | A | 1.8 | 5.0 | 0.0 | 4.8 | 0.4 | 3.8 |
| 103.7 | A | 2.3 | 5.4 | 10.2 | 0.1 | 0.0 | 0.0 |
| 104.3 | A | 0.7 | 1.9 | 0.2 | 2.0 | 0.6 | 1.6 |
| 105.6 | A | 1.3 | 0.1 | 0.2 | 5.3 | 0.3 | 0.7 |
| 107.6 | A | 1.1 | 32.8 | 17.8 | 0.0 | 33.9 | 1.7 |
| 108.3 | A | 0.3 | 4.4 | 9.8 | 0.3 | 1.5 | 0.9 |
| 109.7 | A | 1.5 | 0.5 | 0.0 | 15.0 | 1.6 | 0.0 |
| 111.0 | A | 1.0 | 0.0 | 7.7 | 0.4 | 1.3 | 0.4 |
| 112.4 | A | 0.1 | 0.1 | 1.5 | 0.2 | 7.7 | 0.7 |
| 113.1 | A | 2.2 | 1.2 | 4.0 | 0.4 | 0.3 | 1.2 |
| 115.1 | A | 4.9 | 0.0 | 6.4 | 1.1 | 2.5 | 2.5 |
| 115.4 | A | 0.3 | 3.3 | 0.7 | 0.2 | 0.0 | 0.2 |
| 117.4 | A | 0.3 | 6.5 | 0.1 | 0.6 | 4.9 | 1.9 |
| 117.5 | A | 6.2 | 23.4 | 16.5 | 1.5 | 8.1 | 2.0 |
| 118.1 | A | 0.2 | 10.7 | 13.4 | 0.2 | 3.6 | 0.9 |
| 120.5 | A | 0.2 | 0.2 | 4.6 | 0.2 | 0.1 | 4.7 |
| 121.1 | A | 1.4 | 0.0 | 0.1 | 0.0 | 1.8 | 0.3 |
| 121.9 | A | 0.9 | 14.9 | 3.5 | 7.7 | 0.9 | 3.1 |
| 122.4 | A | 0.6 | 1.5 | 2.8 | 0.7 | 3.9 | 0.6 |
| 124.4 | A | 0.9 | 0.6 | 0.0 | 1.1 | 2.1 | 3.1 |
| 126.3 | A | 3.5 | 0.3 | 0.4 | 1.0 | 3.9 | 0.6 |
| 127.1 | A | 1.6 | 0.4 | 9.7 | 0.8 | 2.6 | 0.7 |
| 129.0 | A | 9.9 | 2.2 | 0.9 | 0.6 | 1.5 | 0.1 |
| 130.7 | A | 0.8 | 2.2 | 0.3 | 0.6 | 0.3 | 3.5 |
| 131.3 | A | 0.0 | 7.0 | 0.8 | 0.0 | 0.0 | 0.2 |
| 132.3 | A | 0.4 | 29.2 | 1.7 | 5.0 | 0.6 | 0.6 |
| 134.0 | A | 8.4 | 9.9 | 3.6 | 1.1 | 3.5 | 1.8 |
| 135.5 | A | 0.9 | 0.7 | 1.3 | 0.8 | 5.5 | 0.5 |
| 137.0 | A | 0.6 | 0.8 | 0.1 | 1.2 | 0.0 | 0.3 |
| 137.8 | A | 3.8 | 7.0 | 2.4 | 3.1 | 0.0 | 0.0 |
| 139.3 | A | 0.0 | 19.3 | 7.9 | 2.5 | 0.0 | 0.9 |
| 139.8 | A | 8.7 | 1.5 | 0.0 | 0.3 | 0.1 | 0.5 |
| 141.1 | A | 1.0 | 1.1 | 0.6 | 1.8 | 1.9 | 2.9 |
| 143.3 | A | 0.7 | 0.2 | 5.1 | 1.3 | 0.1 | 0.1 |
| 144.6 | A | 0.1 | 5.5 | 0.0 | 7.1 | 5.8 | 1.7 |
| 145.4 | A | 0.1 | 0.8 | 2.2 | 0.8 | 0.1 | 3.7 |
| 146.0 | A | 0.5 | 12.8 | 0.1 | 0.1 | 1.0 | 1.4 |
| 147.1 | A | 0.0 | 0.0 | 3.8 | 0.2 | 0.0 | 0.0 |
| 148.3 | A | 4.1 | 0.2 | 2.4 | 0.2 | 1.0 | 0.5 |
| 149.8 | A | 0.1 | 2.6 | 0.0 | 0.2 | 1.3 | 0.0 |
| 151.1 | A | 0.6 | 0.0 | 3.4 | 0.0 | 3.1 | 0.2 |
| 152.3 | A | 2.4 | 3.3 | 0.3 | 0.0 | 1.4 | 1.9 |
| 153.1 | A | 0.3 | 4.5 | 0.2 | 0.1 | 2.7 | 2.3 |
| 153.9 | A | 0.3 | 1.3 | 0.0 | 0.1 | 0.1 | 0.0 |
| 154.1 | A | 0.2 | 2.3 | 2.9 | 1.7 | 0.4 | 0.1 |
| 155.9 | A | 12.2 | 0.2 | 14.6 | 0.1 | 0.0 | 0.0 |
| 158.0 | A | 2.3 | 8.9 | 0.8 | 0.0 | 2.8 | 1.2 |
| 159.0 | A | 0.9 | 3.6 | 9.4 | 0.7 | 0.1 | 0.2 |
| 159.7 | A | 0.1 | 2.0 | 2.2 | 0.3 | 0.3 | 0.3 |
| 160.3 | A | 5.6 | 21.8 | 0.1 | 0.5 | 0.0 | 0.9 |
| 161.5 | A | 0.1 | 5.6 | 0.0 | 0.3 | 0.1 | 3.4 |
| 161.9 | A | 5.4 | 0.2 | 1.1 | 1.9 | 0.3 | 0.2 |
| 162.2 | A | 5.4 | 2.2 | 0.3 | 1.1 | 2.1 | 0.3 |
| 163.2 | A | 0.1 | 2.3 | 0.2 | 0.0 | 1.5 | 1.0 |
| 163.8 | A | 0.5 | 5.2 | 11.2 | 1.3 | 0.0 | 2.2 |
| 164.8 | A | 3.0 | 8.7 | 0.0 | 0.7 | 0.3 | 0.0 |
| 165.1 | A | 1.9 | 2.6 | 0.2 | 0.1 | 3.4 | 0.5 |
| 167.0 | A | 0.2 | 1.2 | 1.6 | 0.1 | 0.4 | 0.3 |
| 167.6 | A | 0.1 | 1.2 | 0.2 | 0.2 | 0.7 | 0.5 |
| 168.8 | A | 3.9 | 0.0 | 5.4 | 0.2 | 1.3 | 4.1 |
| 170.2 | A | 7.7 | 0.1 | 0.1 | 1.4 | 2.1 | 4.2 |
| 171.1 | A | 0.1 | 2.2 | 10.4 | 1.1 | 1.5 | 0.4 |
| 172.1 | A | 0.4 | 0.1 | 5.5 | 1.7 | 0.6 | 2.9 |
| 172.9 | A | 0.2 | 0.1 | 10.4 | 0.1 | 0.6 | 0.2 |
| 174.3 | A | 1.7 | 2.1 | 2.8 | 0.6 | 1.2 | 10.4 |
| 175.8 | A | 1.1 | 0.1 | 5.1 | 2.4 | 1.5 | 1.3 |
| 176.0 | A | 0.6 | 0.0 | 1.7 | 0.9 | 0.2 | 0.3 |
| 177.5 | A | 0.2 | 1.2 | 9.1 | 1.2 | 5.1 | 0.1 |
| 178.7 | A | 1.0 | 0.8 | 0.3 | 2.2 | 0.0 | 0.7 |
| 179.2 | A | 4.0 | 0.1 | 0.2 | 0.2 | 0.4 | 0.1 |
| 180.6 | A | 0.9 | 10.6 | 0.4 | 0.0 | 0.0 | 0.6 |
| 182.0 | A | 3.6 | 0.0 | 0.4 | 0.4 | 1.1 | 0.3 |
| 182.3 | A | 0.8 | 4.4 | 2.4 | 0.1 | 0.3 | 0.3 |
| 183.4 | A | 1.4 | 9.2 | 1.4 | 1.0 | 0.2 | 0.3 |
| 184.6 | A | 0.0 | 5.6 | 0.2 | 0.0 | 0.0 | 0.1 |
| 185.8 | A | 0.4 | 25.9 | 0.1 | 0.2 | 0.0 | 0.4 |
| 186.9 | A | 1.7 | 1.7 | 0.0 | 2.7 | 0.9 | 0.7 |
| 188.1 | A | 0.3 | 2.4 | 0.3 | 0.0 | 2.2 | 0.5 |
| 188.8 | A | 2.6 | 16.0 | 1.9 | 0.5 | 0.0 | 1.5 |
| 189.3 | A | 2.0 | 0.0 | 5.3 | 1.3 | 0.4 | 7.8 |
| 189.6 | A | 0.0 | 0.6 | 0.4 | 0.0 | 0.4 | 2.2 |
| 192.0 | A | 0.1 | 0.0 | 0.0 | 0.5 | 0.6 | 0.0 |
| 194.1 | A | 4.9 | 15.5 | 2.3 | 1.0 | 0.7 | 1.3 |
| 194.9 | A | 0.5 | 6.9 | 2.6 | 1.4 | 0.2 | 1.5 |
| 195.9 | A | 0.7 | 2.8 | 0.0 | 0.1 | 0.0 | 2.2 |
| 196.7 | A | 3.3 | 0.4 | 1.2 | 0.3 | 1.0 | 0.5 |
| 198.0 | A | 0.1 | 0.0 | 2.2 | 0.0 | 2.6 | 0.4 |
| 198.5 | A | 0.0 | 3.2 | 0.8 | 0.1 | 1.5 | 0.0 |
| 200.1 | A | 5.3 | 0.5 | 1.9 | 0.0 | 1.0 | 1.9 |
| 201.7 | A | 1.1 | 2.3 | 0.2 | 2.7 | 0.9 | 0.1 |
| 202.6 | A | 0.7 | 1.2 | 2.2 | 0.5 | 1.5 | 2.4 |
| 203.9 | A | 0.6 | 1.8 | 0.4 | 3.7 | 1.9 | 1.0 |
| 205.1 | A | 1.7 | 0.3 | 0.6 | 0.0 | 0.2 | 0.4 |
| 205.1 | A | 0.7 | 1.9 | 0.3 | 0.5 | 0.2 | 3.4 |
| 207.1 | A | 2.5 | 5.8 | 0.0 | 0.7 | 1.8 | 0.0 |
| 209.0 | A | 0.0 | 0.1 | 0.1 | 0.6 | 0.0 | 0.7 |
| 209.5 | A | 0.0 | 2.9 | 1.2 | 0.0 | 0.0 | 0.2 |
| 210.7 | A | 0.1 | 1.9 | 0.2 | 0.4 | 0.0 | 0.5 |
| 211.8 | A | 0.0 | 1.4 | 0.7 | 0.0 | 0.6 | 0.3 |
| 212.1 | A | 0.1 | 6.2 | 1.1 | 0.9 | 0.3 | 0.1 |
| 214.6 | A | 0.2 | 6.1 | 0.0 | 1.2 | 0.2 | 3.1 |
| 215.9 | A | 4.3 | 1.2 | 0.0 | 1.3 | 2.7 | 0.2 |
| 217.6 | A | 3.6 | 3.3 | 2.2 | 1.0 | 0.4 | 0.3 |
| 218.3 | A | 0.3 | 10.3 | 0.3 | 0.4 | 0.0 | 4.7 |
| 219.7 | A | 0.1 | 0.9 | 0.7 | 0.4 | 0.7 | 0.0 |
| 221.6 | A | 0.0 | 0.9 | 0.0 | 0.6 | 0.3 | 0.0 |
| 222.5 | A | 1.5 | 3.2 | 3.2 | 0.0 | 0.2 | 0.9 |
| 223.4 | A | 1.9 | 9.5 | 13.9 | 0.7 | 1.0 | 1.6 |
| 225.6 | A | 0.1 | 5.7 | 2.4 | 0.2 | 0.4 | 0.1 |
| 225.9 | A | 0.0 | 10.2 | 0.9 | 1.0 | 0.0 | 3.0 |
| 227.0 | A | 0.3 | 2.1 | 0.0 | 0.2 | 0.2 | 0.0 |
| 230.1 | A | 2.2 | 0.0 | 0.2 | 0.0 | 0.0 | 0.0 |
| 230.8 | A | 0.1 | 10.6 | 0.5 | 0.2 | 1.5 | 1.6 |
| 232.7 | A | 0.0 | 5.1 | 2.9 | 1.3 | 1.5 | 4.3 |
| 233.9 | A | 0.0 | 0.7 | 1.3 | 0.5 | 2.9 | 0.8 |
| 236.0 | A | 0.0 | 0.0 | 1.1 | 4.7 | 0.0 | 0.8 |
| 237.6 | A | 0.0 | 0.2 | 4.0 | 0.6 | 0.0 | 0.3 |
| 239.6 | A | 3.7 | 0.1 | 0.5 | 0.0 | 0.2 | 0.4 |
| 244.1 | A | 0.0 | 0.3 | 0.0 | 0.0 | 0.0 | 0.0 |
| 245.5 | A | 1.8 | 1.6 | 0.4 | 1.5 | 0.0 | 0.0 |
| 247.8 | A | 0.1 | 4.1 | 0.0 | 2.0 | 0.6 | 1.7 |
| 249.4 | A | 4.8 | 0.1 | 0.1 | 0.6 | 0.5 | 1.0 |
| 251.1 | A | 0.0 | 0.5 | 1.2 | 1.4 | 0.0 | 3.6 |
| 252.5 | A | 12.0 | 7.6 | 0.9 | 0.4 | 1.1 | 3.1 |
| 255.4 | A | 3.1 | 9.5 | 0.2 | 0.0 | 0.2 | 5.7 |
| 256.9 | A | 0.4 | 0.3 | 2.6 | 0.0 | 0.0 | 0.2 |
| 259.2 | A | 0.7 | 0.9 | 0.1 | 0.4 | 3.6 | 0.1 |
| 264.8 | A | 0.7 | 0.2 | 1.9 | 0.9 | 0.5 | 0.1 |
| 268.2 | A | 0.4 | 1.0 | 5.2 | 0.0 | 0.3 | 0.0 |
| 270.8 | A | 0.1 | 0.0 | 0.6 | 0.4 | 0.0 | 0.3 |
| 272.7 | A | 0.2 | 6.4 | 0.3 | 0.3 | 2.8 | 2.7 |
| 274.9 | A | 0.1 | 0.6 | 0.2 | 0.0 | 0.1 | 0.1 |
| 275.7 | A | 0.1 | 0.1 | 2.8 | 0.3 | 0.2 | 0.3 |
| 284.8 | A | 0.8 | 2.0 | 3.7 | 0.5 | 0.3 | 0.1 |
| 287.2 | A | 0.0 | 1.5 | 0.2 | 0.1 | 0.1 | 0.7 |
| 287.6 | A | 0.1 | 6.6 | 0.2 | 6.3 | 1.3 | 1.0 |
| 298.0 | A | 5.2 | 10.6 | 1.1 | 0.0 | 0.3 | 1.1 |
| 307.0 | A | 5.7 | 0.7 | 2.0 | 0.1 | 3.6 | 0.0 |
| 313.3 | A | 11.7 | 100.0 | 4.0 | 0.2 | 0.5 | 5.6 |
| 318.2 | A | 0.6 | 0.2 | 1.5 | 0.0 | 0.6 | 0.1 |
| 320.9 | A | 4.9 | 16.0 | 3.5 | 0.1 | 0.4 | 0.7 |
| 326.1 | A | 0.0 | 2.8 | 1.5 | 0.1 | 1.2 | 0.9 |
| 333.9 | A | 0.1 | 2.3 | 0.2 | 0.2 | 2.5 | 0.6 |
| 335.2 | A | 0.1 | 0.6 | 1.1 | 0.2 | 0.0 | 0.1 |
| 342.9 | A | 0.0 | 2.0 | 0.2 | 0.1 | 3.0 | 0.1 |
| 346.3 | A | 5.6 | 1.1 | 0.0 | 0.1 | 0.1 | 0.6 |
| 351.5 | A | 0.0 | 0.2 | 0.2 | 0.2 | 0.5 | 0.0 |
| 354.8 | A | 0.0 | 0.0 | 0.1 | 0.8 | 0.0 | 0.0 |
| 360.3 | A | 4.4 | 4.7 | 0.0 | 0.0 | 0.0 | 0.0 |
| 368.8 | A | 2.5 | 7.6 | 0.9 | 0.1 | 0.4 | 0.5 |
| 379.2 | A | 1.3 | 0.5 | 0.7 | 0.0 | 0.6 | 0.0 |

The polar modes' values are for transverse waves, and a geometry that makes a longitudinal or an oblique wave would shift them.

The Raman tensors are static ones, which hold for a laser well below the crystal's electronic transitions. On its k-mesh, r²SCAN+rVV10 gives 2.50 eV for both the gap and the smallest direct gap. The r²SCAN run for the field gives a gap of 2.54 eV on its own mesh. HSE06 gives 3.93 eV, on the mesh of its run in a field. The laser's 2.33 eV is 0.17 eV below the smallest calculated gap, where the approach to resonance can already strengthen some lines more than others.

These gaps are only a guide to where absorption starts, since semilocal functionals tend to make gaps too small, a k-mesh can miss the band edges, and excitons are left out. The modes' frequencies and symmetries don't depend on the laser, but the strengths are those of scattering far from resonance, and a spectrum measured with this laser may have different ones.

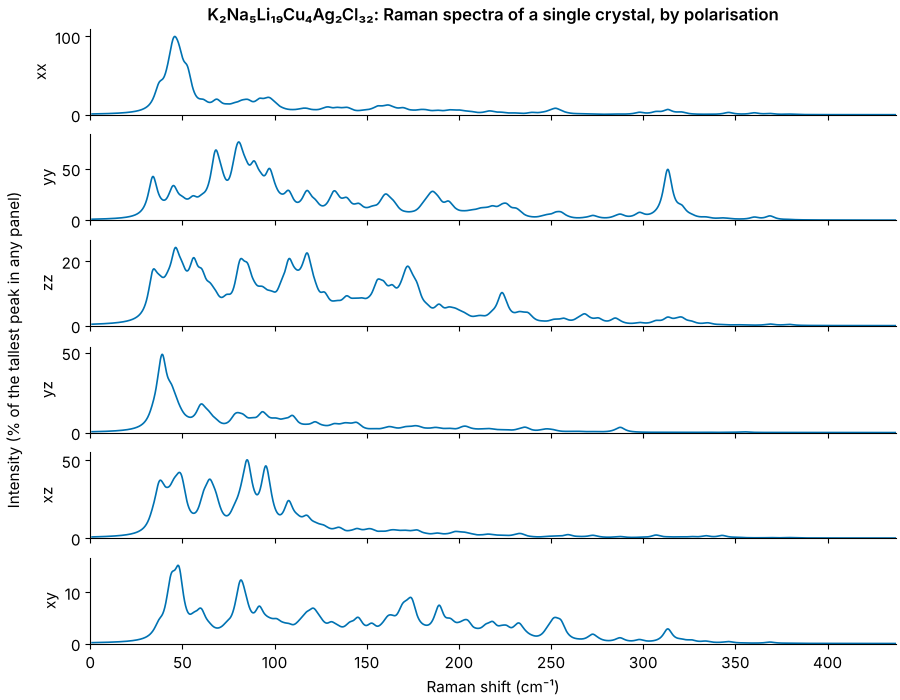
The Raman spectra of a single crystal of ordering F2-210 (P1) at 532 nm and 300 K, with resonance left out. Each panel's two letters are the Cartesian axes along which the incoming and the scattered light are polarised, and each has its own scale. Lines are drawn 6 cm⁻¹ wide.

## Ordering F2-1 (P1)

It stands for 25% of the polymorph at 300 K. Its modes are its own, so what follows isn't averaged with other orderings.

The modes are from r²SCAN+rVV10, and the response to a field from r²SCAN, in our DFT code.

A single crystal shows a mode's Raman tensor entry by entry. With the laser polarised along i and the analyser along j, a line's area goes as the square of the entry ij, summed over a degenerate mode's partners, times (ν₀ − ν)⁴ (n + 1)/ν, as in a powder. The tensors are those calculated for the Raman spectrum, in the Cartesian axes of the relaxed cell, and are printed in its log.

The largest area is that of the mode at 27 cm⁻¹ (A) in the geometry xx, where the squared entry is 0.0264 Å⁴/amu. With that as 100, at 532 nm and 300 K, the areas are:

| cm⁻¹ | Symmetry | xx | yy | zz | yz | xz | xy |
| --- | --- | --- | --- | --- | --- | --- | --- |
| 21.9 | A | 76.9 | 0.6 | 13.9 | 0.0 | 17.7 | 1.0 |
| 26.8 | A | 100.0 | 28.6 | 0.6 | 54.0 | 5.3 | 25.2 |
| 30.6 | A | 0.6 | 0.0 | 63.4 | 4.6 | 1.8 | 2.9 |
| 35.9 | A | 13.7 | 16.9 | 0.4 | 51.3 | 0.2 | 15.1 |
| 41.5 | A | 51.4 | 67.5 | 7.4 | 3.2 | 0.0 | 12.8 |
| 43.1 | A | 84.5 | 0.2 | 2.9 | 0.3 | 0.7 | 1.5 |
| 47.8 | A | 0.8 | 16.3 | 1.7 | 11.7 | 11.7 | 8.3 |
| 48.6 | A | 5.6 | 18.3 | 0.1 | 0.0 | 0.4 | 1.4 |
| 51.2 | A | 13.8 | 2.6 | 1.1 | 6.7 | 2.4 | 1.6 |
| 53.3 | A | 0.9 | 14.6 | 25.0 | 15.8 | 1.1 | 5.1 |
| 55.0 | A | 21.6 | 0.7 | 18.5 | 0.2 | 2.6 | 4.5 |
| 56.9 | A | 5.1 | 15.6 | 7.7 | 0.2 | 1.1 | 1.6 |
| 58.0 | A | 0.1 | 12.5 | 2.1 | 7.9 | 1.7 | 0.2 |
| 60.2 | A | 0.1 | 29.5 | 0.0 | 2.4 | 0.3 | 0.7 |
| 60.9 | A | 0.1 | 0.4 | 0.8 | 0.3 | 0.2 | 12.6 |
| 62.6 | A | 0.1 | 0.6 | 0.2 | 33.1 | 0.8 | 0.2 |
| 65.1 | A | 0.0 | 15.6 | 0.3 | 7.4 | 0.2 | 1.1 |
| 66.0 | A | 0.3 | 14.5 | 1.0 | 0.4 | 0.2 | 0.1 |
| 68.2 | A | 3.2 | 0.3 | 3.3 | 0.5 | 0.2 | 2.4 |
| 72.6 | A | 1.4 | 0.0 | 0.0 | 9.0 | 0.6 | 1.9 |
| 73.8 | A | 3.2 | 2.9 | 15.7 | 6.3 | 10.5 | 0.0 |
| 76.0 | A | 1.1 | 0.0 | 1.0 | 0.1 | 2.3 | 0.8 |
| 80.9 | A | 3.4 | 3.2 | 1.2 | 0.7 | 3.4 | 0.2 |
| 82.3 | A | 12.2 | 1.2 | 2.9 | 6.0 | 12.9 | 0.4 |
| 83.8 | A | 23.8 | 6.2 | 1.3 | 4.1 | 6.9 | 0.1 |
| 85.4 | A | 10.7 | 5.6 | 0.5 | 0.2 | 5.5 | 1.9 |
| 88.0 | A | 0.2 | 1.9 | 1.1 | 0.2 | 0.6 | 1.2 |
| 90.5 | A | 0.0 | 6.1 | 1.2 | 0.5 | 2.9 | 0.6 |
| 91.4 | A | 1.6 | 4.0 | 0.3 | 0.8 | 2.2 | 0.6 |
| 92.2 | A | 0.0 | 0.8 | 1.2 | 0.2 | 1.1 | 0.1 |
| 94.8 | A | 3.9 | 4.5 | 0.0 | 0.7 | 2.8 | 0.1 |
| 95.5 | A | 4.0 | 2.8 | 18.0 | 6.9 | 1.6 | 0.2 |
| 95.6 | A | 0.3 | 1.8 | 3.5 | 0.8 | 3.5 | 0.9 |
| 100.4 | A | 0.8 | 0.1 | 2.0 | 0.0 | 1.0 | 0.6 |
| 101.5 | A | 0.3 | 3.8 | 0.0 | 0.4 | 0.0 | 1.9 |
| 101.8 | A | 1.1 | 0.4 | 0.0 | 4.4 | 0.9 | 0.2 |
| 102.7 | A | 2.0 | 5.6 | 0.0 | 0.3 | 5.1 | 3.1 |
| 103.8 | A | 0.0 | 0.6 | 0.2 | 1.7 | 0.0 | 0.0 |
| 104.7 | A | 0.1 | 6.8 | 0.0 | 0.2 | 0.0 | 1.5 |
| 107.2 | A | 3.2 | 0.4 | 0.6 | 2.8 | 5.7 | 3.8 |
| 109.0 | A | 0.1 | 0.0 | 0.5 | 0.6 | 0.0 | 0.7 |
| 109.7 | A | 3.6 | 3.1 | 0.3 | 0.1 | 1.3 | 5.8 |
| 110.3 | A | 0.4 | 0.1 | 0.7 | 1.1 | 0.0 | 0.1 |
| 111.6 | A | 0.5 | 0.0 | 2.4 | 2.7 | 2.9 | 0.5 |
| 114.5 | A | 1.1 | 0.0 | 0.1 | 1.0 | 0.1 | 0.4 |
| 114.7 | A | 3.1 | 7.4 | 0.7 | 1.9 | 0.0 | 0.4 |
| 115.5 | A | 0.2 | 0.7 | 0.0 | 0.0 | 0.5 | 0.6 |
| 117.0 | A | 0.3 | 0.3 | 3.3 | 2.3 | 1.4 | 0.4 |
| 118.1 | A | 8.8 | 3.7 | 7.9 | 0.4 | 0.0 | 0.1 |
| 118.3 | A | 2.0 | 0.4 | 0.2 | 1.2 | 0.2 | 5.4 |
| 120.3 | A | 1.4 | 2.0 | 2.1 | 0.2 | 0.0 | 0.2 |
| 120.8 | A | 0.0 | 0.0 | 0.1 | 0.0 | 0.2 | 0.1 |
| 122.1 | A | 0.8 | 6.7 | 0.0 | 0.0 | 0.5 | 0.3 |
| 123.7 | A | 0.1 | 2.8 | 0.0 | 0.0 | 0.4 | 0.4 |
| 124.4 | A | 0.6 | 0.4 | 1.9 | 1.3 | 0.1 | 0.2 |
| 124.9 | A | 1.0 | 0.0 | 2.2 | 0.0 | 0.3 | 0.0 |
| 126.8 | A | 1.9 | 0.1 | 0.8 | 0.4 | 1.2 | 4.6 |
| 127.3 | A | 0.3 | 0.1 | 0.0 | 0.4 | 2.7 | 0.7 |
| 128.5 | A | 0.9 | 1.3 | 0.4 | 2.5 | 0.2 | 0.0 |
| 129.4 | A | 0.1 | 2.2 | 0.4 | 0.5 | 0.3 | 0.0 |
| 131.0 | A | 0.0 | 0.7 | 1.9 | 1.7 | 0.7 | 0.0 |
| 131.8 | A | 1.4 | 1.8 | 0.0 | 0.1 | 0.1 | 2.8 |
| 133.1 | A | 0.6 | 3.0 | 0.3 | 0.2 | 0.1 | 0.1 |
| 135.2 | A | 0.0 | 2.3 | 0.5 | 0.1 | 1.2 | 0.1 |
| 135.7 | A | 0.2 | 0.0 | 0.2 | 0.0 | 0.4 | 0.0 |
| 137.0 | A | 0.9 | 0.2 | 0.5 | 0.0 | 0.0 | 0.1 |
| 139.1 | A | 6.2 | 4.5 | 0.0 | 0.7 | 2.8 | 1.1 |
| 139.9 | A | 1.3 | 4.9 | 2.2 | 1.7 | 0.3 | 0.0 |
| 141.2 | A | 1.4 | 5.6 | 0.0 | 1.4 | 0.2 | 0.0 |
| 142.2 | A | 0.2 | 2.0 | 1.7 | 0.3 | 0.7 | 0.2 |
| 143.8 | A | 0.2 | 0.2 | 0.2 | 0.4 | 0.0 | 0.7 |
| 145.1 | A | 0.0 | 0.0 | 0.1 | 0.0 | 2.1 | 0.0 |
| 145.8 | A | 0.0 | 3.8 | 2.9 | 0.5 | 0.8 | 0.2 |
| 147.5 | A | 0.2 | 10.5 | 7.3 | 3.6 | 2.0 | 1.9 |
| 148.3 | A | 0.0 | 2.0 | 1.7 | 0.0 | 4.2 | 0.0 |
| 148.4 | A | 1.7 | 14.1 | 0.0 | 1.4 | 2.8 | 2.9 |
| 149.0 | A | 1.1 | 1.3 | 1.2 | 0.5 | 0.1 | 0.9 |
| 151.1 | A | 0.3 | 0.0 | 0.8 | 0.6 | 5.5 | 0.1 |
| 151.5 | A | 0.9 | 3.1 | 0.1 | 0.1 | 0.1 | 0.0 |
| 153.3 | A | 0.0 | 0.6 | 0.4 | 2.2 | 2.0 | 0.0 |
| 153.8 | A | 0.2 | 0.0 | 1.6 | 0.5 | 0.5 | 0.2 |
| 154.5 | A | 4.5 | 2.2 | 0.0 | 0.0 | 1.2 | 1.5 |
| 155.9 | A | 0.0 | 2.0 | 1.2 | 0.6 | 0.0 | 0.1 |
| 157.8 | A | 0.4 | 2.2 | 0.3 | 0.2 | 1.0 | 0.0 |
| 159.0 | A | 0.0 | 2.6 | 0.2 | 0.0 | 0.2 | 0.9 |
| 160.1 | A | 0.3 | 0.0 | 0.0 | 0.5 | 0.0 | 0.8 |
| 160.9 | A | 0.1 | 2.3 | 1.7 | 0.6 | 0.7 | 0.0 |
| 162.2 | A | 1.5 | 8.9 | 0.0 | 0.0 | 0.1 | 1.9 |
| 163.4 | A | 2.9 | 0.0 | 1.0 | 1.0 | 0.0 | 1.0 |
| 163.7 | A | 0.4 | 1.6 | 0.0 | 0.9 | 0.0 | 0.0 |
| 164.6 | A | 0.1 | 12.6 | 0.5 | 0.5 | 1.4 | 1.0 |
| 166.1 | A | 1.9 | 0.1 | 0.0 | 0.4 | 2.2 | 0.0 |
| 167.4 | A | 0.4 | 2.1 | 0.3 | 0.3 | 0.3 | 0.2 |
| 168.0 | A | 1.9 | 0.2 | 1.4 | 1.0 | 0.5 | 1.2 |
| 169.7 | A | 2.5 | 0.4 | 0.2 | 0.8 | 0.0 | 0.4 |
| 171.0 | A | 0.0 | 1.0 | 0.3 | 0.3 | 0.6 | 0.8 |
| 171.8 | A | 0.1 | 1.2 | 2.0 | 6.0 | 1.2 | 0.3 |
| 173.1 | A | 1.2 | 0.3 | 0.7 | 0.1 | 0.1 | 0.4 |
| 173.5 | A | 0.1 | 0.1 | 1.2 | 0.0 | 0.9 | 0.0 |
| 174.3 | A | 1.2 | 9.1 | 0.1 | 0.7 | 2.6 | 1.3 |
| 175.1 | A | 0.6 | 5.1 | 0.2 | 1.3 | 0.2 | 0.0 |
| 176.2 | A | 0.3 | 2.1 | 0.1 | 0.4 | 2.5 | 0.1 |
| 177.1 | A | 0.9 | 1.2 | 0.8 | 1.8 | 0.4 | 0.2 |
| 178.2 | A | 0.3 | 0.8 | 0.8 | 0.6 | 1.4 | 0.3 |
| 178.2 | A | 0.1 | 1.7 | 0.1 | 0.8 | 0.3 | 1.5 |
| 178.7 | A | 0.0 | 0.6 | 0.0 | 0.0 | 0.7 | 0.5 |
| 179.2 | A | 0.4 | 0.0 | 3.0 | 0.3 | 1.9 | 0.3 |
| 179.9 | A | 2.4 | 0.2 | 0.3 | 0.7 | 0.5 | 0.0 |
| 182.1 | A | 0.6 | 3.6 | 0.9 | 0.6 | 0.7 | 0.9 |
| 182.8 | A | 1.4 | 0.0 | 0.1 | 0.0 | 0.2 | 0.1 |
| 184.6 | A | 0.3 | 0.6 | 0.0 | 0.4 | 0.4 | 0.0 |
| 185.0 | A | 0.6 | 2.2 | 0.0 | 0.0 | 0.2 | 0.5 |
| 186.1 | A | 0.8 | 0.1 | 0.8 | 0.0 | 0.0 | 0.0 |
| 187.4 | A | 2.1 | 0.4 | 0.5 | 0.0 | 0.1 | 0.5 |
| 187.9 | A | 0.0 | 4.7 | 1.8 | 0.5 | 0.5 | 0.0 |
| 189.0 | A | 0.0 | 0.0 | 0.1 | 0.0 | 0.0 | 1.2 |
| 189.7 | A | 0.2 | 2.2 | 0.4 | 0.7 | 0.1 | 0.1 |
| 190.5 | A | 0.0 | 0.3 | 0.6 | 0.3 | 0.0 | 0.1 |
| 190.8 | A | 0.0 | 1.1 | 0.3 | 0.1 | 0.6 | 1.3 |
| 191.7 | A | 0.2 | 0.0 | 0.9 | 0.3 | 0.3 | 0.5 |
| 193.4 | A | 0.1 | 0.6 | 0.2 | 0.8 | 1.2 | 0.1 |
| 194.8 | A | 0.6 | 0.0 | 0.4 | 0.3 | 0.0 | 0.0 |
| 195.4 | A | 0.0 | 1.8 | 0.1 | 0.3 | 0.6 | 0.8 |
| 196.2 | A | 0.1 | 0.3 | 0.0 | 0.0 | 0.1 | 0.6 |
| 198.0 | A | 0.6 | 0.3 | 0.0 | 0.1 | 0.5 | 1.0 |
| 199.0 | A | 0.0 | 1.3 | 1.4 | 0.5 | 0.0 | 0.9 |
| 200.9 | A | 0.4 | 7.6 | 0.0 | 0.7 | 0.1 | 0.8 |
| 203.2 | A | 2.6 | 2.1 | 0.8 | 0.0 | 0.3 | 0.0 |
| 204.2 | A | 1.2 | 0.9 | 0.0 | 0.0 | 0.2 | 0.0 |
| 204.6 | A | 0.4 | 1.3 | 0.0 | 0.4 | 0.3 | 0.6 |
| 206.9 | A | 0.3 | 0.1 | 2.6 | 0.2 | 0.2 | 0.0 |
| 207.6 | A | 1.0 | 0.1 | 0.1 | 0.1 | 0.2 | 0.2 |
| 207.7 | A | 2.0 | 0.5 | 0.4 | 0.6 | 0.9 | 0.3 |
| 209.4 | A | 0.4 | 1.2 | 3.2 | 0.0 | 0.0 | 0.0 |
| 211.6 | A | 0.8 | 0.5 | 1.3 | 0.1 | 0.1 | 0.0 |
| 213.4 | A | 1.3 | 0.4 | 0.0 | 0.4 | 0.0 | 0.6 |
| 214.0 | A | 1.5 | 14.6 | 0.1 | 0.5 | 0.6 | 0.8 |
| 215.1 | A | 0.1 | 7.1 | 2.0 | 0.0 | 0.6 | 0.2 |
| 216.4 | A | 1.1 | 6.9 | 0.0 | 0.0 | 0.2 | 0.2 |
| 216.9 | A | 0.1 | 0.1 | 0.0 | 0.3 | 0.1 | 0.8 |
| 218.6 | A | 1.5 | 1.1 | 0.0 | 0.5 | 0.0 | 0.1 |
| 220.3 | A | 2.3 | 0.1 | 1.7 | 0.0 | 0.1 | 0.0 |
| 220.7 | A | 0.0 | 0.0 | 0.8 | 0.1 | 0.2 | 0.1 |
| 222.2 | A | 0.7 | 0.6 | 1.2 | 1.2 | 0.0 | 1.0 |
| 222.8 | A | 1.8 | 1.6 | 4.5 | 0.0 | 0.3 | 0.7 |
| 224.6 | A | 0.1 | 3.1 | 0.7 | 0.2 | 1.4 | 0.0 |
| 226.0 | A | 0.3 | 0.1 | 0.2 | 1.2 | 0.0 | 0.9 |
| 227.0 | A | 0.3 | 0.2 | 0.7 | 0.7 | 0.1 | 0.0 |
| 228.5 | A | 0.4 | 1.0 | 0.2 | 0.5 | 0.2 | 0.0 |
| 229.5 | A | 0.1 | 0.2 | 0.5 | 0.8 | 0.0 | 0.4 |
| 232.5 | A | 1.9 | 0.5 | 0.7 | 0.9 | 0.0 | 0.0 |
| 234.3 | A | 3.1 | 1.2 | 0.2 | 0.3 | 0.0 | 0.1 |
| 235.9 | A | 0.8 | 0.5 | 0.3 | 1.6 | 1.2 | 0.1 |
| 238.1 | A | 1.8 | 0.4 | 0.3 | 0.0 | 1.9 | 0.4 |
| 240.1 | A | 0.8 | 0.5 | 1.2 | 0.0 | 0.1 | 0.1 |
| 242.0 | A | 2.1 | 0.3 | 3.1 | 0.7 | 1.1 | 0.1 |
| 243.7 | A | 0.2 | 0.4 | 0.3 | 0.3 | 0.1 | 0.8 |
| 246.7 | A | 1.9 | 1.9 | 0.5 | 0.1 | 1.3 | 0.1 |
| 247.4 | A | 0.7 | 0.6 | 3.8 | 2.0 | 0.2 | 0.7 |
| 250.2 | A | 1.0 | 1.3 | 0.0 | 0.1 | 0.0 | 0.8 |
| 251.5 | A | 0.4 | 0.8 | 0.2 | 0.8 | 0.8 | 0.3 |
| 254.9 | A | 0.3 | 1.3 | 0.0 | 1.6 | 0.1 | 0.1 |
| 256.8 | A | 0.2 | 0.4 | 0.4 | 1.7 | 0.1 | 0.0 |
| 257.9 | A | 0.8 | 1.0 | 0.0 | 0.4 | 0.0 | 0.7 |
| 262.9 | A | 0.2 | 0.2 | 0.1 | 1.0 | 0.3 | 0.2 |
| 268.6 | A | 0.4 | 0.4 | 0.1 | 0.0 | 0.3 | 0.2 |
| 270.9 | A | 0.3 | 0.9 | 0.4 | 0.3 | 0.1 | 0.0 |
| 274.8 | A | 0.0 | 0.2 | 0.2 | 0.0 | 0.0 | 0.0 |
| 278.4 | A | 0.8 | 0.0 | 1.8 | 0.0 | 0.5 | 0.0 |
| 280.0 | A | 0.9 | 0.2 | 0.1 | 0.0 | 0.8 | 0.1 |
| 280.3 | A | 0.0 | 0.1 | 0.3 | 1.7 | 0.0 | 0.7 |
| 281.9 | A | 1.4 | 3.1 | 1.8 | 3.5 | 1.5 | 0.9 |
| 288.2 | A | 0.0 | 1.5 | 0.2 | 0.8 | 0.1 | 0.0 |
| 289.4 | A | 0.0 | 0.6 | 1.4 | 0.3 | 0.3 | 0.0 |
| 300.1 | A | 0.0 | 1.4 | 0.0 | 0.4 | 0.0 | 1.0 |
| 301.9 | A | 0.0 | 0.1 | 0.0 | 0.2 | 0.0 | 0.0 |
| 303.0 | A | 0.8 | 0.5 | 1.0 | 0.1 | 0.3 | 0.0 |
| 314.4 | A | 0.2 | 0.2 | 0.8 | 0.3 | 0.0 | 0.0 |
| 322.9 | A | 0.1 | 0.1 | 0.1 | 0.0 | 0.5 | 0.0 |
| 328.6 | A | 1.7 | 0.8 | 0.7 | 0.4 | 0.5 | 0.1 |
| 330.9 | A | 1.0 | 0.1 | 0.0 | 0.4 | 0.2 | 0.5 |
| 335.3 | A | 1.4 | 0.0 | 0.3 | 0.0 | 0.5 | 0.0 |
| 342.5 | A | 0.0 | 0.2 | 0.5 | 0.0 | 0.6 | 0.2 |
| 345.8 | A | 0.0 | 0.0 | 0.3 | 0.1 | 0.0 | 0.0 |
| 350.8 | A | 0.9 | 0.9 | 2.1 | 0.0 | 0.9 | 0.6 |
| 354.4 | A | 0.2 | 0.1 | 0.1 | 0.0 | 0.3 | 0.1 |
| 362.7 | A | 0.8 | 0.0 | 0.0 | 0.1 | 0.0 | 0.0 |
| 366.6 | A | 0.1 | 0.2 | 0.1 | 0.0 | 0.1 | 0.0 |
| 381.3 | A | 1.5 | 0.1 | 0.2 | 0.0 | 0.0 | 0.1 |

The polar modes' values are for transverse waves, and a geometry that makes a longitudinal or an oblique wave would shift them.

The Raman tensors are static ones, which hold for a laser well below the crystal's electronic transitions. On its k-mesh, r²SCAN+rVV10 gives 2.39 eV for both the gap and the smallest direct gap. The r²SCAN run for the field gives a gap of 2.43 eV on its own mesh. HSE06 gives 3.78 eV, on the mesh of its run in a field. The laser's 2.33 eV is 0.06 eV below the smallest calculated gap, where the approach to resonance can already strengthen some lines more than others.

These gaps are only a guide to where absorption starts, since semilocal functionals tend to make gaps too small, a k-mesh can miss the band edges, and excitons are left out. The modes' frequencies and symmetries don't depend on the laser, but the strengths are those of scattering far from resonance, and a spectrum measured with this laser may have different ones.

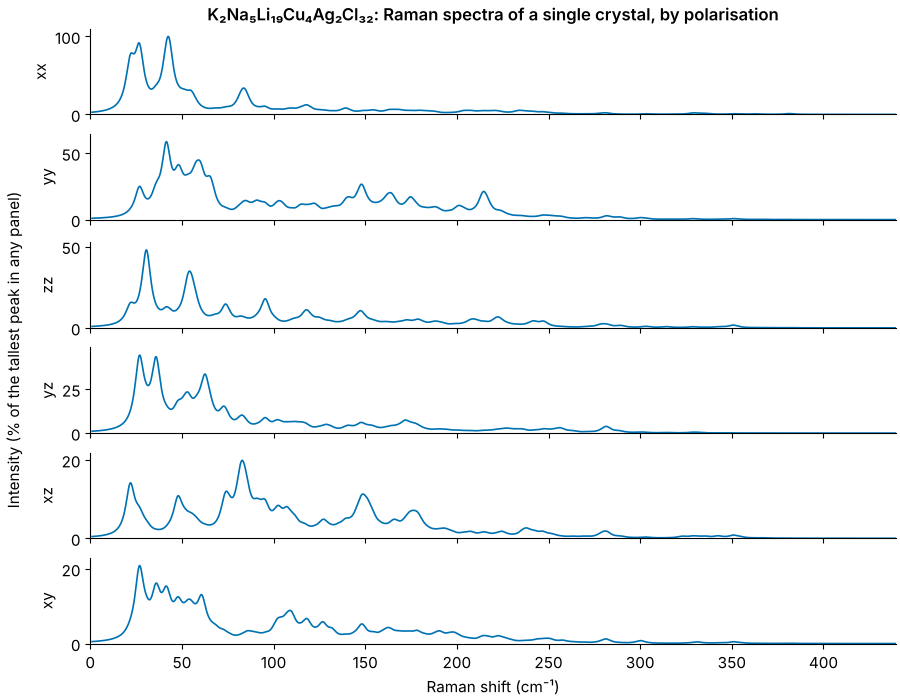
The Raman spectra of a single crystal of ordering F2-1 (P1) at 532 nm and 300 K, with resonance left out. Each panel's two letters are the Cartesian axes along which the incoming and the scattered light are polarised, and each has its own scale. Lines are drawn 6 cm⁻¹ wide.
